# Local structure and the atoms' vibrations: NiH2BrN, polymorph S53

The nominal charges in NiH2BrN are Ni +2, H +1, Br -1 and N -3.

The phonons here are calculated in the learned interatomic potential that was used for the structure search.

Total scattering and X-ray absorption fine structure see distances between atoms, blurred by vibration. Neighbours tend to move together, so the blur is less than their separate motions would give. For two atoms joined by the unit vector d, the mean square relative displacement is σ² = d·U₁·d + d·U₂·d − 2⟨(d·u₁)(d·u₂)⟩, where U is an atom's own mean square displacement and the last term is summed over all the phonons with their phases.

## Polymorph S53

The phonons are the learned potential's, from a supercell of 3080 atoms and a mesh of 10×10×10 wave vectors. Distances are those of its static structure, with no thermal expansion.

### Near contacts

Each row is a set of contacts that symmetry makes equal, in the first shell of its two elements. Two elements are listed if their shortest distance is within 1.25 times the larger of their nearest-neighbour distances. A shell ends at the widest gap in their distances that begins within 1.35 times the shortest. σ² is in Å². The last column is the share of the two atoms' separate motion at 300 K that their moving together removes.

| Pair | Length (Å) | In the primitive cell | σ² at 20 K | σ² at 100 K | σ² at 200 K | σ² at 300 K | σ² at 450 K | σ² at 600 K | Correlation |
| --- | --- | --- | --- | --- | --- | --- | --- | --- | --- |
| H–N | 1.016 | 8 | 0.0051 | 0.0051 | 0.0051 | 0.0051 | 0.0051 | 0.0051 | 86% |
| H–Br | 2.651 | 8 | 0.0123 | 0.0148 | 0.0196 | 0.0251 | 0.0337 | 0.0426 | 26% |
| Ni–N | 1.959 | 8 | 0.0027 | 0.0027 | 0.0029 | 0.0033 | 0.0041 | 0.0051 | 85% |
| Br–N | 3.264 | 8 | 0.0051 | 0.0066 | 0.0101 | 0.0140 | 0.0202 | 0.0266 | 49% |
| Br–N | 3.435 | 16 | 0.0053 | 0.0070 | 0.0109 | 0.0152 | 0.0219 | 0.0288 | 44% |
| Br–N | 3.604 | 8 | 0.0058 | 0.0083 | 0.0134 | 0.0191 | 0.0278 | 0.0366 | 32% |
| Ni–Br | 2.681 | 8 | 0.0047 | 0.0077 | 0.0138 | 0.0202 | 0.0299 | 0.0397 | 40% |
| Ni–Br | 2.773 | 8 | 0.0052 | 0.0094 | 0.0171 | 0.0252 | 0.0374 | 0.0497 | 29% |

Where a shell is narrow, a measurement sees its thermal σ² and the static variance of its lengths added together. By kind, and split at any gap of over 0.2 Å, these are:

| Pair | Contacts in the primitive cell | Mean length (Å) | Static variance (Å²) | Thermal σ² at 20 K (Å²) | At 300 K | Range of lengths (Å) | Range of σ² at 300 K |
| --- | --- | --- | --- | --- | --- | --- | --- |
| H–N | 8 | 1.016 | 0.0000 | 0.0051 | 0.0051 | 1.016 to 1.016 | 0.0051 to 0.0051 |
| H–Br | 8 | 2.651 | 0.0000 | 0.0123 | 0.0251 | 2.651 to 2.651 | 0.0251 to 0.0251 |
| Ni–N | 8 | 1.959 | 0.0000 | 0.0027 | 0.0033 | 1.959 to 1.959 | 0.0033 to 0.0033 |
| Br–N | 32 | 3.434 | 0.0145 | 0.0054 | 0.0159 | 3.264 to 3.604 | 0.0140 to 0.0191 |
| Ni–Br | 16 | 2.727 | 0.0021 | 0.0049 | 0.0227 | 2.681 to 2.773 | 0.0202 to 0.0252 |

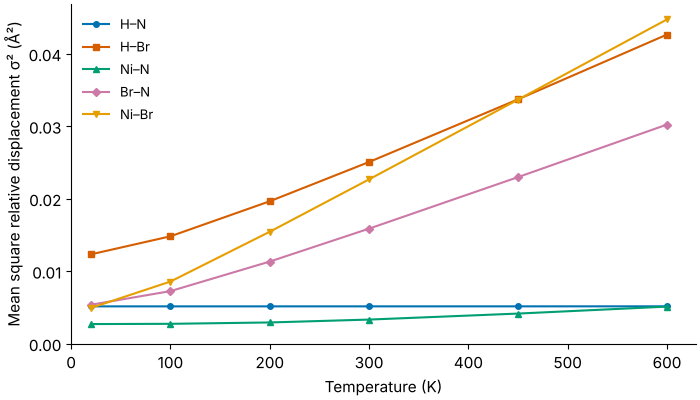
The mean σ² of each kind of near contact in S53. A stiff bond has a small value that rises slowly.

### Pair distribution

Every pair within 13.5 Å adds a Gaussian of variance σ² at its distance. With ρᵢⱼ(r) the pairs of two elements per Å and per atom, each counted from both of its atoms, ρ the atoms per Å³ and w an element's weight, G(r) = Σ wᵢ·wⱼ·ρᵢⱼ(r)/(⟨w⟩²·r) − 4πr·ρ. Here ρ = 1/12.427. For X-rays w is taken as the atomic number, and for neutrons it is the natural element's scattering length in pymatgen's table. That length is negative for H, whose pairs with the other elements give negative peaks. At 300 K, in 1/Å²:

| r (Å) | X-rays | neutrons |
| --- | --- | --- |
| 1.20 | −1.21 | −1.55 |
| 1.30 | −1.31 | −1.28 |
| 1.40 | −1.41 | −1.19 |
| 1.50 | −1.51 | −0.89 |
| 1.60 | −1.61 | −0.78 |
| 1.70 | −1.72 | −1.16 |
| 1.80 | −1.76 | −1.17 |
| 1.90 | −0.30 | 9.64 |
| 2.00 | 0.02 | 12.54 |
| 2.10 | −1.99 | −1.12 |
| 2.20 | −2.19 | −2.26 |
| 2.30 | −2.08 | −3.19 |
| 2.40 | −1.35 | −5.03 |
| 2.50 | 0.58 | −5.75 |
| 2.60 | 3.23 | −3.00 |
| 2.70 | 4.61 | 0.52 |
| 2.80 | 3.47 | 0.93 |
| 2.90 | 1.47 | −0.33 |
| 3.00 | 0.53 | −0.44 |
| 3.10 | −0.36 | −1.00 |
| 3.20 | −1.15 | −1.16 |
| 3.30 | −0.87 | 0.74 |
| 3.40 | −0.19 | 2.49 |
| 3.50 | −0.15 | 1.99 |
| 3.60 | −0.87 | −0.20 |
| 3.70 | −1.19 | −1.85 |
| 3.80 | −0.83 | −1.54 |
| 3.90 | −0.18 | −0.35 |
| 4.00 | 0.33 | −1.39 |
| 4.10 | 0.19 | −1.05 |
| 4.20 | −0.65 | 0.56 |
| 4.30 | −1.41 | 2.05 |
| 4.40 | −1.63 | 3.11 |
| 4.50 | −1.56 | 3.00 |
| 4.60 | −1.42 | 1.27 |
| 4.70 | −0.54 | −0.37 |
| 4.80 | 1.81 | 0.16 |
| 4.90 | 4.07 | 1.18 |
| 5.00 | 3.20 | −1.01 |
| 5.10 | −0.29 | −5.84 |
| 5.20 | −2.79 | −8.91 |
| 5.30 | −2.63 | −7.89 |
| 5.40 | −0.84 | −3.69 |
| 5.50 | 0.87 | 0.72 |
| 5.60 | 1.60 | 2.53 |
| 5.70 | 1.24 | 1.78 |
| 5.80 | 0.05 | 0.13 |
| 5.90 | −0.93 | −0.65 |
| 6.00 | −0.91 | 0.31 |
| 6.10 | −0.16 | 2.04 |
| 6.20 | 0.52 | 2.69 |
| 6.30 | 0.56 | 1.69 |
| 6.40 | 0.03 | 0.36 |
| 6.50 | −0.43 | 0.54 |
| 6.60 | −0.20 | 2.49 |
| 6.70 | 0.82 | 4.74 |
| 6.80 | 1.93 | 5.62 |
| 6.90 | 1.91 | 4.20 |
| 7.00 | 0.82 | 1.49 |
| 7.10 | 0.03 | −0.57 |
| 7.20 | 0.23 | −0.99 |
| 7.30 | 0.99 | 0.05 |
| 7.40 | 1.52 | 1.15 |
| 7.50 | 1.20 | 0.83 |
| 7.60 | −0.06 | −0.98 |
| 7.70 | −1.86 | −3.49 |
| 7.80 | −3.43 | −5.35 |
| 7.90 | −3.93 | −4.97 |
| 8.00 | −3.27 | −2.37 |

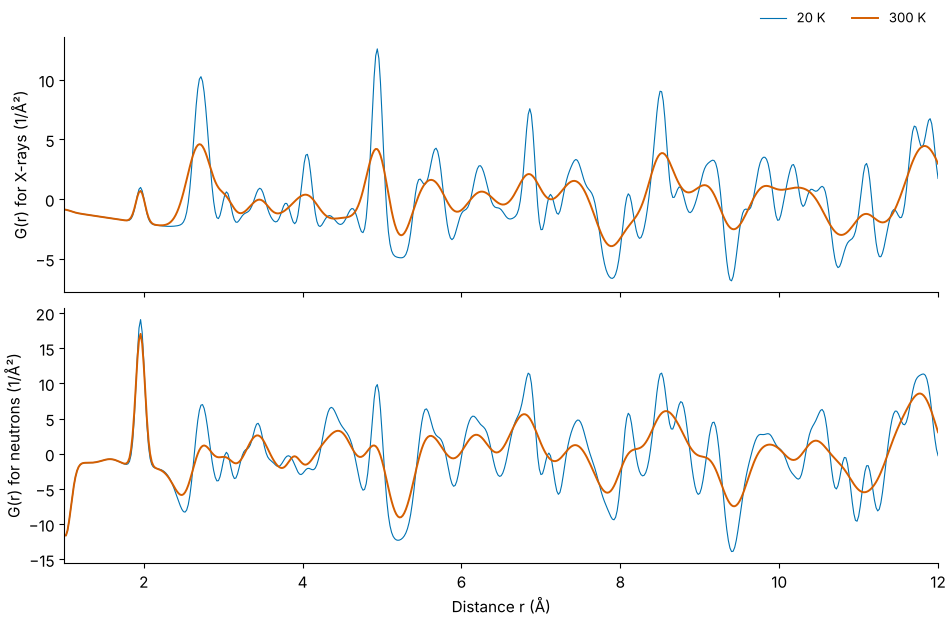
The reduced pair distribution function of S53 at 20 and 300 K, weighted for X-rays and for neutrons. The peaks' widths come from harmonic vibration alone, with no instrument's blur.

### Kinetic energies and isotopes

An atom's kinetic energy K is half of its share of every mode's energy, and its mean force constant is its mass times its mean square angular frequency. K exceeds the classical 3kT/2 by an amount that, when hot, goes as the force constant over the mass, so among one element's sites the stiffest draws the heavy isotopes most. Modes too soft to count elsewhere are given their classical energy here. For a nominal isotope one unit heavier than the element's mean mass m, whether or not it has one, ln β = (K/kT − 3/2)/(m + 1), to first order in the mass. For the first site below at 300 K that is (161.787/25.852 − 1.5)/(1.01 + 1) = 2369.63×10⁻³. Between two phases at equilibrium the difference of their 1000 ln β is the vibrational part of the fractionation, per thousand. In the heaviest elements the nucleus's size matters more.

| Element | Atoms | Nearest neighbour (Å) | K at 20 K (meV) | K at 300 K | K at 600 K | Force constant (N/m) | 1000 ln β at 300 K | At 600 K |
| --- | --- | --- | --- | --- | --- | --- | --- | --- |
| H | 8 | 1.016 | 157.932 | 161.787 | 176.510 | 267 | 2369.63 | 953.12 |
| N | 4 | 1.016 | 55.260 | 67.814 | 97.644 | 653 | 74.84 | 25.89 |
| Ni | 4 | 1.959 | 15.099 | 42.127 | 79.341 | 170 | 2.17 | 0.58 |
| Br | 2 | 2.681 | 10.180 | 39.745 | 78.043 | 62 | 0.46 | 0.12 |
| Br | 2 | 2.651 | 9.435 | 39.646 | 77.994 | 56 | 0.41 | 0.10 |

## Limits

As a test, six supercells were drawn from the harmonic phonons' own distribution of displacements, with zero-point motion. This is the rms force that the harmonic constants miss in them, as a share of the whole, at the first of 100, 300 and 600 K where it passes 40%. The test's supercell is smaller than the phonons', and has harmonic constants of its own. A large share need not shift an element's mean frequency much.

| T (K) | All atoms of S53 | H | N | Ni | Br |
| --- | --- | --- | --- | --- | --- |
| 100 | 44% | 44% | 44% | 20% | 26% |

The motion is harmonic, so the peaks are symmetric. These values have no error bar of their own. The potential has no spins, so magnetic order, its heat capacity and its coupling to the lattice are left out. In S53 44% of the rms force at 100 K isn't harmonic, so its values at that temperature and above are rough. No separate long-range electric term is added to the phonons, so the splitting of longitudinal from transverse optical modes is missing at Γ and rough near it. A shell ends at the widest gap in its distances that begins within 1.35 times the shortest. For loose contacts a small change of structure can move that end far, so their counts and means can't be compared between polymorphs. The H–Br contacts stop at 2.651 Å, and the next is at 3.109 Å. The Br–N contacts stop at 3.604 Å, and the next is at 6.287 Å. Hydrogen's ln β is rough, since it is first order in a mass that doubles.
